# The statistical mechanics of LiPa2Cr6CuO24

The nominal charges in LiPa2Cr6CuO24 are Li +1, Pa +5, Cr +6, Cu +1 and O -2. This works out the orderings within each of its polymorphs, which polymorph is lowest at each temperature, and whether it would split into other compounds. These energies come from the open learned potential PET-OMat (pet-omat-s v1.0.0), an open potential that learned PBE, not from DFT, and are for static structures at zero pressure. Heights are in meV per atom above the lowest state that the search found. A structure is given by its space group, its conventional cell in Å and degrees, and one atom of each site, with its Wyckoff position and fractional coordinates. Wave vectors and meshes refer to the primitive cell that was calculated, which isn't always the one printed. An atom's neighbours are those within 1.2 times the distance of its nearest, with each distance scaled by the two atoms' covalent radii, and any within the sum of those radii.

## Exchanges

The energy in eV to exchange two atoms and relax, from the cheapest to the dearest exchange tried:
In S1, in a cell of 34 atoms: Li with Cr, 2.88 to 2.89; Li with Cu, 0.00; Li with Pa, 0.03 to 0.05; Cr with Cu, 2.10 to 2.15; Cr with Pa, 1.38 to 2.10; Cu with Pa, 0.03 to 0.05.
In S7, in a cell of 34 atoms: Li with Cr, 2.12 to 4.54; Li with Cu, 0.03; Li with Pa, 0.12 to 1.42; Cr with Cu, 2.49 to 3.81; Cr with Pa, 2.13 to 2.35; Cu with Pa, 0.16.
In S8, in a cell of 34 atoms: Li with Cr, 2.79 to 4.30; Li with Cu, 0.06; Li with Pa, -0.12 to -0.08; Cr with Cu, 2.19 to 2.31; Cr with Pa, 1.85 to 2.46; Cu with Pa, -0.12 to 0.09.
In S769, in a cell of 34 atoms: Li with Cr, 0.22 to 0.76; Li with Cu, -0.07; Li with Pa, -0.66 to 0.70; Cr with Cu, 0.19 to 0.82; Cr with Pa, -0.83 to 0.75; Cu with Pa, -0.28 to 0.95.

## Framework F1

Framework F1 was taken from state S1. In its cell of 34 atoms, Li, Cu and Pa share sites, which gives 12 arrangements. With the shared sites taken as alike it has space group R-3c, and 12 symmetry operations map the cell on itself. Symmetry leaves 3 distinct ones, and all were relaxed.

At 300 K, kT = 0.02585 eV. For F1, the 3 largest terms g exp(−ΔE/kT), with ΔE in eV for the cell of 34 atoms above its lowest ordering, and g the number of arrangements that an ordering stands for:
4 × exp(−0.0000/0.02585) = 4
4 × exp(−0.0393/0.02585) = 0.8745
4 × exp(−0.0402/0.02585) = 0.8463
Z = 5.721, so F = −kT ln Z = -0.0451 eV for the cell, or -1.33 meV/atom. The mean ΔE is 0.0119 eV, so S = ln Z + ⟨ΔE⟩/kT = 1.744 + 0.462 = 2.206 k for the cell, against ln 12 = 2.485 k for a random arrangement.

At 900 K, kT = 0.07756 eV. For F1, the 3 largest terms g exp(−ΔE/kT), with ΔE in eV for the cell of 34 atoms above its lowest ordering, and g the number of arrangements that an ordering stands for:
4 × exp(−0.0000/0.07756) = 4
4 × exp(−0.0393/0.07756) = 2.41
4 × exp(−0.0402/0.07756) = 2.383
Z = 8.793, so F = −kT ln Z = -0.1686 eV for the cell, or -4.96 meV/atom. The mean ΔE is 0.0217 eV, so S = ln Z + ⟨ΔE⟩/kT = 2.174 + 0.279 = 2.453 k for the cell, against ln 12 = 2.485 k for a random arrangement.

For F1 against temperature: the mean energy and the free energy of the arrangements (meV/atom above the lowest state, without vibrations), their entropy and heat capacity (k per atom), the lowest ordering's share, and the Warren–Cowley parameters of nearest shared sites (Li-Cu, Li-Pa, Cu-Pa), which are negative where unlike neighbours are commoner than by chance. Where the atoms' sizes differ much, that shell can miss the longer bonds, and since the parameters are normalised by the overall composition they can then pass their usual bounds. An ordering's symmetry copies count as arrangements here. A random arrangement's entropy is 0.073 k per atom.
100 K: E +0.4, F 0.0, S 0.044, C 0.012, lowest 98%, α -1.95 0.47 0.47
200 K: E +0.6, F -0.4, S 0.057, C 0.022, lowest 83%, α -1.58 0.29 0.29
300 K: E +0.7, F -0.9, S 0.065, C 0.015, lowest 70%, α -1.25 0.12 0.12
450 K: E +0.9, F -1.8, S 0.069, C 0.008, lowest 58%, α -0.95 -0.02 -0.02
600 K: E +1.0, F -2.7, S 0.071, C 0.004, lowest 52%, α -0.80 -0.10 -0.10
750 K: E +1.0, F -3.6, S 0.072, C 0.003, lowest 48%, α -0.70 -0.15 -0.15
900 K: E +1.0, F -4.6, S 0.072, C 0.002, lowest 45%, α -0.64 -0.18 -0.18
1050 K: E +1.0, F -5.5, S 0.072, C 0.001, lowest 44%, α -0.59 -0.20 -0.20
1200 K: E +1.1, F -6.4, S 0.073, C 0.001, lowest 42%, α -0.56 -0.22 -0.22
1500 K: E +1.1, F -8.3, S 0.073, C 0.001, lowest 40%, α -0.51 -0.24 -0.24
1800 K: E +1.1, F -10.2, S 0.073, C 0.000, lowest 39%, α -0.48 -0.26 -0.26

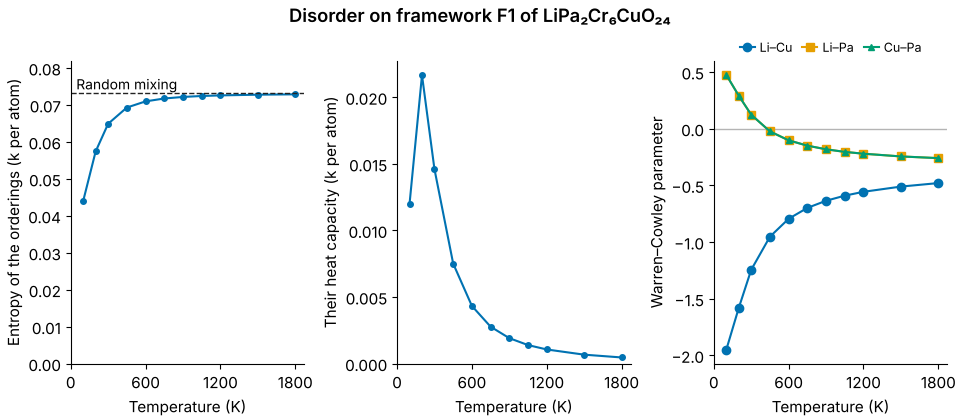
The orderings of framework F1 in equilibrium, without vibrations. Their entropy is 0.065 k per atom at 300 K and 0.072 at 900 K, against 0.073 for random mixing. A negative Warren–Cowley parameter means that unlike neighbours are commoner than by chance.

The lowest ordering of F1:
P1; a 9.419, b 9.426, c 9.697, α 61.2, β 90.0, γ 60.4
Li 0.082 0.859 0.213
Pa 0.586 0.854 0.715
Pa 0.300 0.422 0.862
Cr 0.490 0.360 0.533
Cr 0.913 0.622 0.533
Cr 0.179 0.932 0.534
Cr 0.973 0.638 0.049
Cr 0.702 0.347 0.052
Cr 0.406 0.913 0.048
Cu 0.797 0.428 0.354
O 0.196 0.732 0.704
O 0.745 0.779 0.569
O 0.332 0.554 0.371
O 0.095 0.473 0.701
O 0.455 0.374 0.703
O 0.794 0.797 0.876
O 0.436 0.902 0.877
O 0.026 0.132 0.512
O 0.932 0.513 0.208
O 0.687 0.544 0.882
O 0.866 0.491 0.507
O 0.668 0.339 0.510
O 0.566 0.717 0.210
O 0.735 0.348 0.216
O 0.025 0.762 0.079
O 0.854 0.148 0.075
O 0.372 0.909 0.566
O 0.230 0.936 0.071
O 0.141 0.935 0.372
O 0.397 0.116 0.014
O 0.500 0.158 0.565
O 0.946 0.750 0.370
O 0.509 0.372 0.015
O 0.139 0.481 0.013
Li has 6 O at 2.09–2.29 Å; Pa has 6 O at 2.15–2.18 Å; Cr has 4 O at 1.60–1.73 Å; Cu has 6 O at 2.03–2.17 Å.
Volume 18.32 Å³/atom. Energy +0.4 meV/atom.

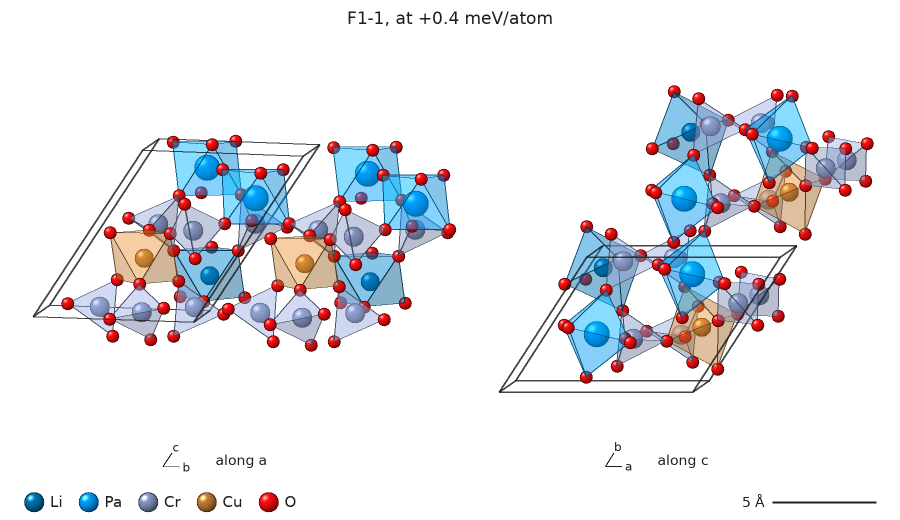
F1-1, at +0.4 meV/atom, seen along a (left) and along c (right), with its conventional cell outlined. Polyhedra are drawn round Li, Pa, Cr and Cu.

The special quasirandom structure of F1, relaxed:
P1; a 9.404, b 9.455, c 9.786, α 61.4, β 89.9, γ 60.3
Li 0.301 0.423 0.862
Pa 0.587 0.848 0.723
Pa 0.800 0.424 0.358
Cr 0.470 0.357 0.545
Cr 0.921 0.643 0.535
Cr 0.194 0.915 0.531
Cr 0.986 0.643 0.042
Cr 0.695 0.341 0.040
Cr 0.395 0.922 0.045
Cu 0.093 0.841 0.231
O 0.220 0.725 0.688
O 0.740 0.783 0.570
O 0.303 0.544 0.388
O 0.084 0.510 0.694
O 0.442 0.354 0.707
O 0.806 0.784 0.875
O 0.431 0.918 0.873
O 0.014 0.120 0.506
O 0.954 0.485 0.203
O 0.669 0.547 0.873
O 0.895 0.492 0.503
O 0.648 0.365 0.513
O 0.583 0.728 0.205
O 0.709 0.360 0.206
O 0.006 0.778 0.087
O 0.869 0.148 0.073
O 0.372 0.918 0.563
O 0.238 0.897 0.085
O 0.171 0.913 0.367
O 0.351 0.123 0.015
O 0.507 0.148 0.569
O 0.947 0.786 0.375
O 0.532 0.334 0.007
O 0.154 0.521 0.005
Li has 6 O at 2.12–2.26 Å; Pa has 6 O at 2.16–2.18 Å; Cr has 4 O at 1.60–1.73 Å; Cu has 6 O at 2.03–2.21 Å.
Volume 18.56 Å³/atom. Energy +1.5 meV/atom.

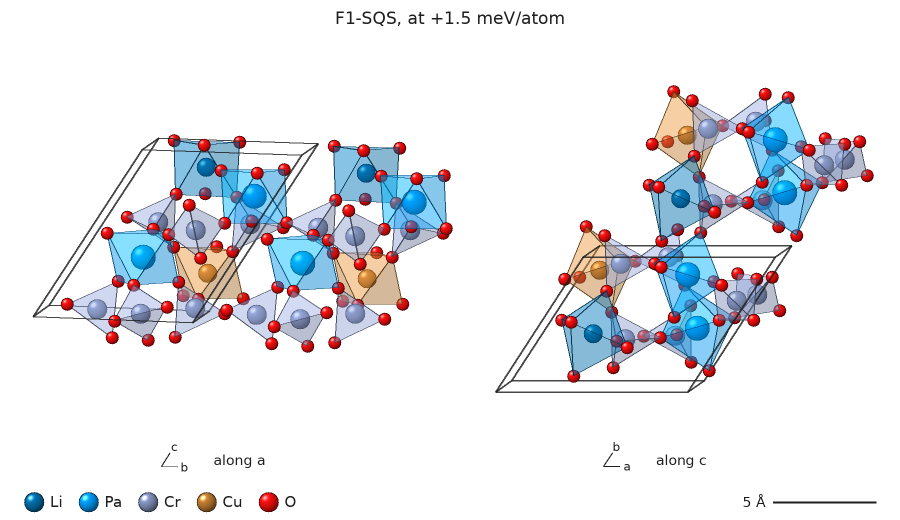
F1-SQS, at +1.5 meV/atom, seen along a (left) and along c (right), with its conventional cell outlined. Polyhedra are drawn round Li, Pa, Cr and Cu.

## Framework F2

Framework F2 was taken from state S7. In its cell of 34 atoms, Li, Cu and Pa share sites, which gives 12 arrangements. With the shared sites taken as alike it has space group P1, and 1 symmetry operations map the cell on itself. Symmetry leaves 12 distinct ones, and all were relaxed. In 4 the atoms left the framework as they relaxed.

At 300 K, kT = 0.02585 eV. For F2, the 10 largest terms g exp(−ΔE/kT), with ΔE in eV for the cell of 34 atoms above its lowest ordering, and g the number of arrangements that an ordering stands for:
1 × exp(−0.0000/0.02585) = 1
1 × exp(−0.0276/0.02585) = 0.3437
1 × exp(−0.1351/0.02585) = 0.005379
1 × exp(−0.1400/0.02585) = 0.004439
1 × exp(−0.1585/0.02585) = 0.002176
1 × exp(−0.1748/0.02585) = 0.001156
1 × exp(−0.1767/0.02585) = 0.001077
1 × exp(−0.2518/0.02585) = 5.887e-05
1 × exp(−0.2823/0.02585) = 1.812e-05
1 × exp(−0.2873/0.02585) = 1.491e-05
The other 2 orderings add 6.541e-09.
Z = 1.358, so F = −kT ln Z = -0.0079 eV for the cell, or -0.23 meV/atom. The mean ΔE is 0.0085 eV, so S = ln Z + ⟨ΔE⟩/kT = 0.306 + 0.330 = 0.636 k for the cell, against ln 12 = 2.485 k for a random arrangement.

At 900 K, kT = 0.07756 eV. For F2, the 10 largest terms g exp(−ΔE/kT), with ΔE in eV for the cell of 34 atoms above its lowest ordering, and g the number of arrangements that an ordering stands for:
1 × exp(−0.0000/0.07756) = 1
1 × exp(−0.0276/0.07756) = 0.7005
1 × exp(−0.1351/0.07756) = 0.1752
1 × exp(−0.1400/0.07756) = 0.1644
1 × exp(−0.1585/0.07756) = 0.1296
1 × exp(−0.1748/0.07756) = 0.105
1 × exp(−0.1767/0.07756) = 0.1025
1 × exp(−0.2518/0.07756) = 0.0389
1 × exp(−0.2823/0.07756) = 0.02626
1 × exp(−0.2873/0.07756) = 0.02461
The other 2 orderings add 0.00187.
Z = 2.469, so F = −kT ln Z = -0.0701 eV for the cell, or -2.06 meV/atom. The mean ΔE is 0.0600 eV, so S = ln Z + ⟨ΔE⟩/kT = 0.904 + 0.774 = 1.678 k for the cell, against ln 12 = 2.485 k for a random arrangement.

For F2 against temperature: the mean energy and the free energy of the arrangements (meV/atom above the lowest state, without vibrations), their entropy and heat capacity (k per atom), the lowest ordering's share, and the Warren–Cowley parameters of nearest shared sites (Li-Cu, Li-Pa, Cu-Pa), which are negative where unlike neighbours are commoner than by chance. Where the atoms' sizes differ much, that shell can miss the longer bonds, and since the parameters are normalised by the overall composition they can then pass their usual bounds. An ordering's symmetry copies count as arrangements here. A random arrangement's entropy is 0.073 k per atom.
100 K: E +4.0, F +3.9, S 0.005, C 0.011, lowest 96%, α -1.18 -0.46 -0.46
200 K: E +4.1, F +3.9, S 0.013, C 0.012, lowest 83%, α -1.18 -0.46 -0.45
300 K: E +4.2, F +3.7, S 0.019, C 0.015, lowest 74%, α -1.17 -0.46 -0.45
450 K: E +4.5, F +3.4, S 0.027, C 0.028, lowest 63%, α -1.12 -0.47 -0.42
600 K: E +4.9, F +3.0, S 0.036, C 0.033, lowest 54%, α -1.03 -0.48 -0.37
750 K: E +5.3, F +2.5, S 0.044, C 0.033, lowest 46%, α -0.94 -0.49 -0.34; 2.1% has left the framework
900 K: E +5.7, F +1.9, S 0.049, C 0.029, lowest 41%, α -0.86 -0.50 -0.31; 3.7% has left the framework
1050 K: E +6.1, F +1.2, S 0.054, C 0.025, lowest 36%, α -0.79 -0.50 -0.29; 5.5% has left the framework
1200 K: E +6.4, F +0.5, S 0.057, C 0.022, lowest 32%, α -0.73 -0.49 -0.28; 7.2% has left the framework
1500 K: E +6.8, F -1.0, S 0.061, C 0.016, lowest 27%, α -0.65 -0.49 -0.26; 10% has left the framework
1800 K: E +7.2, F -2.6, S 0.063, C 0.012, lowest 24%, α -0.59 -0.48 -0.25; 13% has left the framework

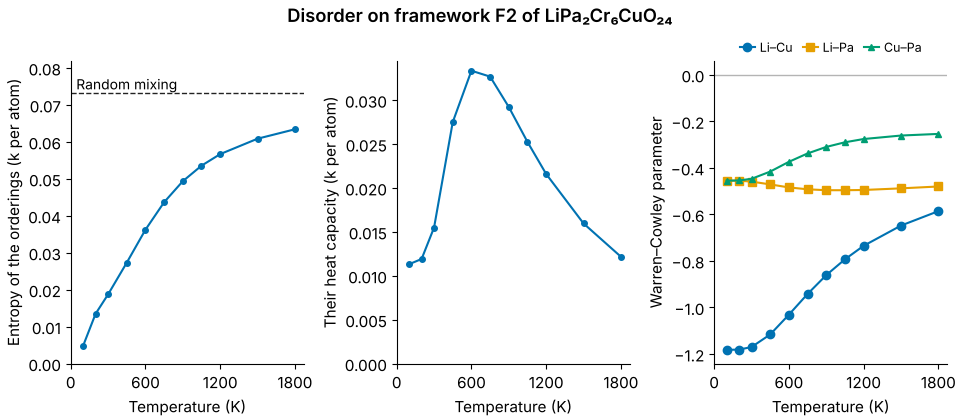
The orderings of framework F2 in equilibrium, without vibrations. Their entropy is 0.019 k per atom at 300 K and 0.049 at 900 K, against 0.073 for random mixing. A negative Warren–Cowley parameter means that unlike neighbours are commoner than by chance.

The lowest ordering of F2:
P1; a 9.122, b 9.148, c 10.199, α 65.1, β 64.6, γ 62.5
Li 0.574 0.479 0.403
Pa 0.269 0.203 0.265
Pa 0.767 0.701 0.768
Cr 0.603 0.828 0.445
Cr 0.870 0.121 0.569
Cr 0.353 0.002 0.971
Cr 0.068 0.613 0.986
Cr 0.676 0.329 0.092
Cr 0.157 0.551 0.447
Cu 0.975 0.909 0.166
O 0.235 0.652 0.862
O 0.851 0.162 0.098
O 0.325 0.522 0.482
O 0.415 0.990 0.418
O 0.046 0.126 0.408
O 0.347 0.041 0.126
O 0.132 0.413 0.112
O 0.505 0.266 0.137
O 0.193 0.379 0.393
O 0.763 0.899 0.335
O 0.700 0.271 0.526
O 0.334 0.174 0.838
O 0.626 0.667 0.402
O 0.902 0.151 0.695
O 0.193 0.938 0.017
O 0.937 0.621 0.899
O 0.704 0.469 0.914
O 0.982 0.570 0.604
O 0.605 0.768 0.627
O 0.841 0.924 0.636
O 0.548 0.846 0.914
O 0.961 0.757 0.077
O 0.635 0.424 0.212
O 0.119 0.726 0.310
Li has 4 O at 1.93–2.00 Å; Pa has 6 O at 2.15–2.21 Å; Cr has 4 O at 1.58–1.74 Å; Cu has 5 O at 1.97–2.06 Å.
Volume 19.27 Å³/atom. Energy +3.9 meV/atom.

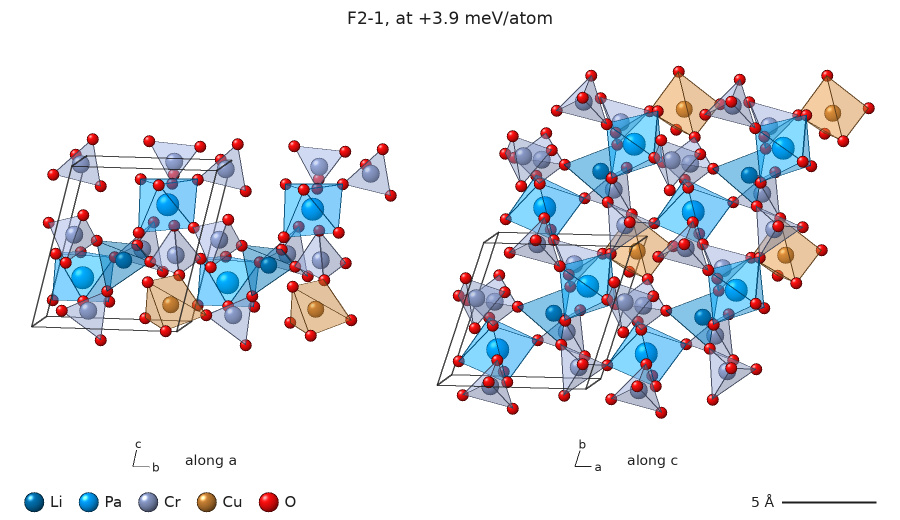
F2-1, at +3.9 meV/atom, seen along a (left) and along c (right), with its conventional cell outlined. Polyhedra are drawn round Li, Pa, Cr and Cu.

The special quasirandom structure of F2, relaxed:
P1; a 9.264, b 9.297, c 9.609, α 117.2, β 117.8, γ 90.8
Li 0.314 0.825 0.607
Pa 0.752 0.257 0.532
Pa 0.456 0.559 0.035
Cr 0.808 0.388 0.993
Cr 0.595 0.612 0.495
Cr 0.332 0.932 0.295
Cr 0.672 0.932 0.067
Cr 0.128 0.143 0.803
Cr 0.129 0.470 0.560
Cu 0.021 0.120 0.104
O 0.629 0.762 0.083
O 0.089 0.091 0.925
O 0.309 0.489 0.749
O 0.801 0.385 0.808
O 0.599 0.417 0.475
O 0.536 0.065 0.443
O 0.682 0.109 0.247
O 0.941 0.134 0.628
O 0.957 0.423 0.574
O 0.844 0.215 0.992
O 0.591 0.606 0.309
O 0.330 0.747 0.128
O 0.615 0.402 0.977
O 0.761 0.753 0.681
O 0.206 0.022 0.198
O 0.524 0.906 0.874
O 0.219 0.018 0.715
O 0.148 0.647 0.572
O 0.956 0.547 0.178
O 0.428 0.656 0.495
O 0.274 0.893 0.410
O 0.856 0.958 0.086
O 0.262 0.346 0.946
O 0.109 0.321 0.371
Li has 5 O at 2.04–2.14 Å; Pa has 6 O at 2.14–2.20 Å; Cr has 4 O at 1.58–1.74 Å; Cu has 5 O at 1.98–2.09 Å.
Volume 18.34 Å³/atom. Energy +8.7 meV/atom.

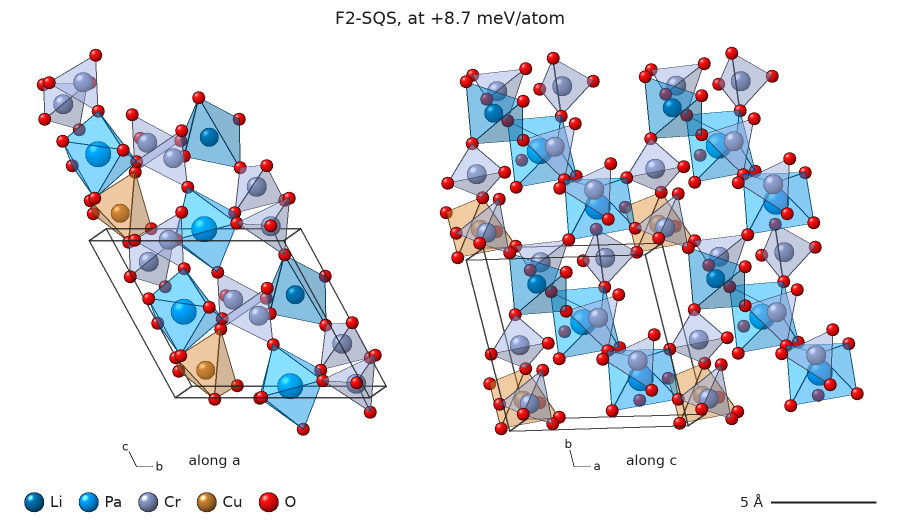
F2-SQS, at +8.7 meV/atom, seen along a (left) and along c (right), with its conventional cell outlined. Polyhedra are drawn round Li, Pa, Cr and Cu.

## Framework F3

Framework F3 was taken from state S8. In its cell of 34 atoms, Li, Cu and Pa share sites, which gives 12 arrangements. With the shared sites taken as alike it has space group P1, and 1 symmetry operations map the cell on itself. Symmetry leaves 12 distinct ones, and all were relaxed.

At 300 K, kT = 0.02585 eV. For F3, the 10 largest terms g exp(−ΔE/kT), with ΔE in eV for the cell of 34 atoms above its lowest ordering, and g the number of arrangements that an ordering stands for:
1 × exp(−0.0000/0.02585) = 1
1 × exp(−0.0053/0.02585) = 0.8156
1 × exp(−0.0073/0.02585) = 0.7537
1 × exp(−0.0140/0.02585) = 0.5817
1 × exp(−0.0271/0.02585) = 0.3506
1 × exp(−0.0330/0.02585) = 0.2785
1 × exp(−0.0339/0.02585) = 0.2695
1 × exp(−0.0356/0.02585) = 0.252
1 × exp(−0.0454/0.02585) = 0.1725
1 × exp(−0.0492/0.02585) = 0.1491
The other 2 orderings add 0.1863.
Z = 4.809, so F = −kT ln Z = -0.0406 eV for the cell, or -1.19 meV/atom. The mean ΔE is 0.0169 eV, so S = ln Z + ⟨ΔE⟩/kT = 1.571 + 0.653 = 2.224 k for the cell, against ln 12 = 2.485 k for a random arrangement.

At 900 K, kT = 0.07756 eV. For F3, the 10 largest terms g exp(−ΔE/kT), with ΔE in eV for the cell of 34 atoms above its lowest ordering, and g the number of arrangements that an ordering stands for:
1 × exp(−0.0000/0.07756) = 1
1 × exp(−0.0053/0.07756) = 0.9343
1 × exp(−0.0073/0.07756) = 0.9101
1 × exp(−0.0140/0.07756) = 0.8348
1 × exp(−0.0271/0.07756) = 0.7051
1 × exp(−0.0330/0.07756) = 0.653
1 × exp(−0.0339/0.07756) = 0.6459
1 × exp(−0.0356/0.07756) = 0.6316
1 × exp(−0.0454/0.07756) = 0.5567
1 × exp(−0.0492/0.07756) = 0.5303
The other 2 orderings add 0.8988.
Z = 8.301, so F = −kT ln Z = -0.1641 eV for the cell, or -4.83 meV/atom. The mean ΔE is 0.0259 eV, so S = ln Z + ⟨ΔE⟩/kT = 2.116 + 0.334 = 2.451 k for the cell, against ln 12 = 2.485 k for a random arrangement.

For F3 against temperature: the mean energy and the free energy of the arrangements (meV/atom above the lowest state, without vibrations), their entropy and heat capacity (k per atom), the lowest ordering's share, and the Warren–Cowley parameters of nearest shared sites (Li-Cu, Li-Pa, Cu-Pa), which are negative where unlike neighbours are commoner than by chance. Where the atoms' sizes differ much, that shell can miss the longer bonds, and since the parameters are normalised by the overall composition they can then pass their usual bounds. An ordering's symmetry copies count as arrangements here. A random arrangement's entropy is 0.073 k per atom.
100 K: E +0.7, F +0.4, S 0.043, C 0.023, lowest 44%, α -1.86 0.43 0.43
200 K: E +0.9, F -0.1, S 0.059, C 0.020, lowest 27%, α -1.39 0.19 0.19
300 K: E +1.1, F -0.6, S 0.065, C 0.013, lowest 21%, α -1.07 0.04 0.04
450 K: E +1.2, F -1.5, S 0.069, C 0.007, lowest 16%, α -0.82 -0.09 -0.09
600 K: E +1.3, F -2.4, S 0.071, C 0.004, lowest 14%, α -0.70 -0.15 -0.15
750 K: E +1.3, F -3.3, S 0.072, C 0.003, lowest 13%, α -0.62 -0.19 -0.19
900 K: E +1.3, F -4.3, S 0.072, C 0.002, lowest 12%, α -0.57 -0.22 -0.22
1050 K: E +1.4, F -5.2, S 0.072, C 0.001, lowest 11%, α -0.53 -0.23 -0.23
1200 K: E +1.4, F -6.1, S 0.073, C 0.001, lowest 11%, α -0.51 -0.25 -0.25
1500 K: E +1.4, F -8.0, S 0.073, C 0.001, lowest 10%, α -0.47 -0.27 -0.27
1800 K: E +1.4, F -9.9, S 0.073, C 0.001, lowest 10%, α -0.45 -0.28 -0.28

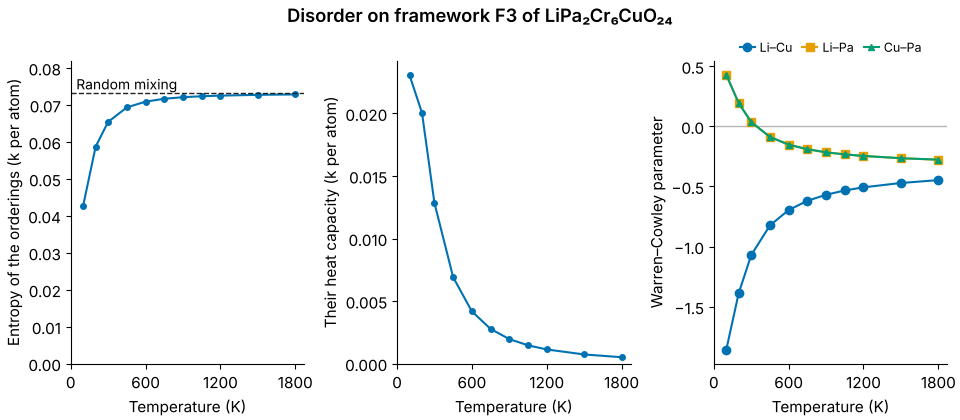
The orderings of framework F3 in equilibrium, without vibrations. Their entropy is 0.065 k per atom at 300 K and 0.072 at 900 K, against 0.073 for random mixing. A negative Warren–Cowley parameter means that unlike neighbours are commoner than by chance.

The lowest ordering of F3:
P1; a 9.401, b 9.420, c 9.667, α 61.3, β 89.8, γ 60.8
Li 0.275 0.481 0.784
Pa 0.765 0.493 0.279
Pa 0.052 0.921 0.133
Cr 0.381 0.704 0.946
Cr 0.859 0.987 0.462
Cr 0.948 0.429 0.947
Cr 0.170 0.417 0.460
Cr 0.653 0.994 0.943
Cr 0.437 0.724 0.461
Cu 0.556 0.913 0.641
O 0.323 0.218 0.485
O 0.125 0.409 0.924
O 0.959 0.224 0.984
O 0.215 0.862 0.981
O 0.622 0.987 0.782
O 0.257 0.870 0.294
O 0.978 0.435 0.430
O 0.844 0.193 0.425
O 0.665 0.802 0.115
O 0.557 0.550 0.118
O 0.604 0.568 0.426
O 0.914 0.447 0.116
O 0.424 0.827 0.786
O 0.484 0.857 0.485
O 0.681 0.004 0.485
O 0.153 0.614 0.288
O 0.899 0.966 0.295
O 0.845 0.972 0.979
O 0.329 0.578 0.919
O 0.501 0.195 0.916
O 0.014 0.801 0.625
O 0.204 0.422 0.620
O 0.791 0.619 0.784
O 0.401 0.599 0.624
Li has 6 O at 2.08–2.42 Å; Pa has 6 O at 2.15–2.18 Å; Cr has 4 O at 1.59–1.73 Å; Cu has 6 O at 2.01–2.25 Å.
Volume 18.39 Å³/atom. Energy +0.6 meV/atom.

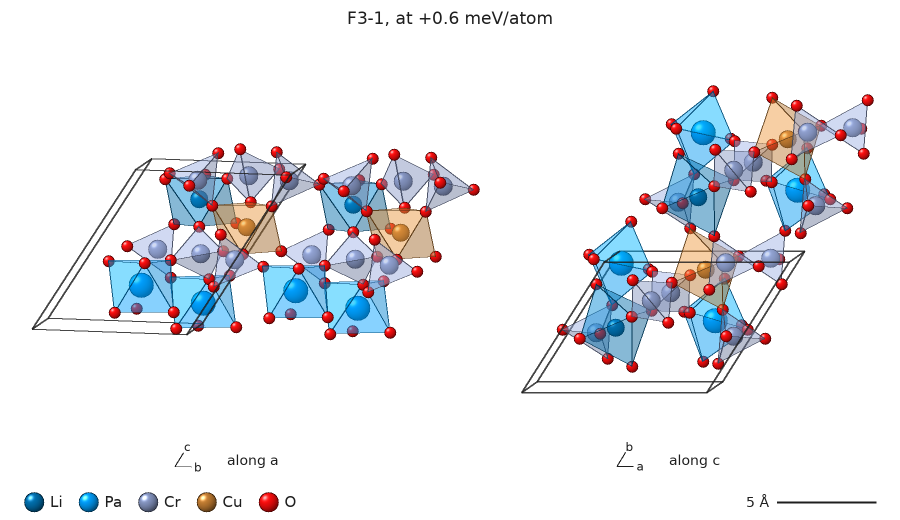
F3-1, at +0.6 meV/atom, seen along a (left) and along c (right), with its conventional cell outlined. Polyhedra are drawn round Li, Pa, Cr and Cu.

The special quasirandom structure of F3, relaxed:
P1; a 9.418, b 9.465, c 9.727, α 118.4, β 90.0, γ 119.6
Li 0.946 0.896 0.871
Pa 0.445 0.894 0.367
Pa 0.232 0.468 0.728
Cr 0.336 0.973 0.045
Cr 0.569 0.676 0.544
Cr 0.629 0.671 0.048
Cr 0.118 0.964 0.555
Cr 0.039 0.397 0.054
Cr 0.838 0.400 0.533
Cu 0.736 0.474 0.236
O 0.297 0.958 0.527
O 0.649 0.538 0.096
O 0.797 0.794 0.012
O 0.172 0.977 0.012
O 0.224 0.593 0.216
O 0.864 0.589 0.689
O 0.153 0.170 0.575
O 0.387 0.534 0.576
O 0.077 0.399 0.880
O 0.312 0.767 0.879
O 0.016 0.397 0.566
O 0.451 0.529 0.879
O 0.354 0.959 0.215
O 0.660 0.196 0.511
O 0.541 0.826 0.511
O 0.088 0.968 0.718
O 0.729 0.808 0.705
O 0.996 0.199 0.029
O 0.508 0.165 0.075
O 0.881 0.421 0.090
O 0.597 0.535 0.384
O 0.953 0.777 0.397
O 0.594 0.827 0.208
O 0.813 0.399 0.367
Li has 6 O at 2.10–2.29 Å; Pa has 6 O at 2.15–2.18 Å; Cr has 4 O at 1.60–1.74 Å; Cu has 6 O at 2.01–2.25 Å.
Volume 18.56 Å³/atom. Energy +2.3 meV/atom.

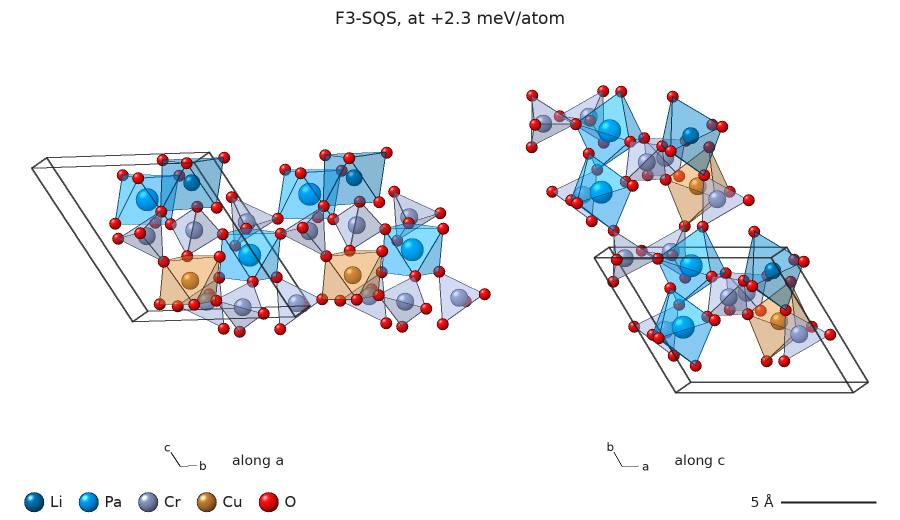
F3-SQS, at +2.3 meV/atom, seen along a (left) and along c (right), with its conventional cell outlined. Polyhedra are drawn round Li, Pa, Cr and Cu.

## Framework F4

Framework F4 was taken from state S769. In its cell of 34 atoms, Li, Cr, Cu and Pa share sites, which gives 2520 arrangements. With the shared sites taken as alike it has space group P1, and 1 symmetry operations map the cell on itself. 264 distinct ones were relaxed. A lattice cluster expansion proposed most of them, by importance sampling, but every energy is the potential's own. In 174 the atoms left the framework as they relaxed.

At 300 K, kT = 0.02585 eV. For F4, the 10 largest terms g exp(−ΔE/kT), with ΔE in eV for the cell of 34 atoms above its lowest ordering, and g the number of arrangements that an ordering stands for:
3.013 × exp(−0.0000/0.02585) = 3.013
1 × exp(−0.1035/0.02585) = 0.01828
1 × exp(−0.1244/0.02585) = 0.008119
0.8707 × exp(−0.1328/0.02585) = 0.005122
1 × exp(−0.1868/0.02585) = 0.0007268
1 × exp(−0.2060/0.02585) = 0.0003461
1 × exp(−0.2204/0.02585) = 0.0001987
1 × exp(−0.2923/0.02585) = 1.229e-05
1 × exp(−0.3634/0.02585) = 7.857e-07
1 × exp(−0.4326/0.02585) = 5.4e-08
The other 254 orderings add 4.372e-08.
Z = 3.046, so F = −kT ln Z = -0.0288 eV for the cell, or -0.85 meV/atom. The mean ΔE is 0.0013 eV, so S = ln Z + ⟨ΔE⟩/kT = 1.114 + 0.049 = 1.163 k for the cell, against ln 2520 = 7.832 k for a random arrangement.

At 900 K, kT = 0.07756 eV. For F4, the 10 largest terms g exp(−ΔE/kT), with ΔE in eV for the cell of 34 atoms above its lowest ordering, and g the number of arrangements that an ordering stands for:
3.013 × exp(−0.0000/0.07756) = 3.013
1 × exp(−0.1035/0.07756) = 0.2634
1 × exp(−0.1244/0.07756) = 0.201
0.8707 × exp(−0.1328/0.07756) = 0.1572
1 × exp(−0.1868/0.07756) = 0.08991
1 × exp(−0.2060/0.07756) = 0.07021
1 × exp(−0.2204/0.07756) = 0.05835
1 × exp(−0.2923/0.07756) = 0.02308
1 × exp(−0.3634/0.07756) = 0.009228
1 × exp(−0.4326/0.07756) = 0.00378
The other 254 orderings add 0.01381.
Z = 3.903, so F = −kT ln Z = -0.1056 eV for the cell, or -3.11 meV/atom. The mean ΔE is 0.0350 eV, so S = ln Z + ⟨ΔE⟩/kT = 1.362 + 0.451 = 1.813 k for the cell, against ln 2520 = 7.832 k for a random arrangement.

For F4 against temperature: the mean energy and the free energy of the arrangements (meV/atom above the lowest state, without vibrations), their entropy and heat capacity (k per atom), the lowest ordering's share, and the Warren–Cowley parameters of nearest shared sites (Li-Cr, Li-Cu, Li-Pa, Cr-Cu, Cr-Pa, Cu-Pa), which are negative where unlike neighbours are commoner than by chance. Where the atoms' sizes differ much, that shell can miss the longer bonds, and since the parameters are normalised by the overall composition they can then pass their usual bounds. An ordering's symmetry copies count as arrangements here. A random arrangement's entropy is 0.230 k per atom.
100 K: E +95.2, F +94.9, S 0.032, C 0.000, lowest 100%, α -1.08 1.00 1.00 0.31 -0.04 1.00; 100% rests on samples worth 1 independent ones
200 K: E +95.2, F +94.6, S 0.033, C 0.002, lowest 100%, α -1.08 1.00 1.00 0.30 -0.04 1.00; 100% rests on samples worth 1 independent ones
300 K: E +95.2, F +94.3, S 0.034, C 0.007, lowest 99%, α -1.07 1.00 1.00 0.29 -0.04 1.00; 99% rests on samples worth 1 independent ones
450 K: E +95.3, F +93.9, S 0.039, C 0.015, lowest 95%, α -1.04 1.00 1.00 0.25 -0.04 0.99; 3.7% has left the framework; 96% rests on samples worth 1 independent ones
600 K: E +95.6, F +93.3, S 0.044, C 0.021, lowest 89%, α -0.99 1.00 1.00 0.20 -0.04 0.98; 7.7% has left the framework; 91% rests on samples worth 1 independent ones
750 K: E +95.9, F +92.7, S 0.049, C 0.024, lowest 83%, α -0.94 1.00 1.00 0.14 -0.05 0.96; 12% has left the framework; 86% rests on samples worth 1 independent ones
900 K: E +96.2, F +92.1, S 0.053, C 0.026, lowest 77%, α -0.90 1.00 1.00 0.09 -0.05 0.93; 16% has left the framework; 81% rests on samples worth 1 independent ones
1050 K: E +96.6, F +91.3, S 0.058, C 0.029, lowest 72%, α -0.85 1.00 1.00 0.05 -0.05 0.90; 19% has left the framework; 77% rests on samples worth 1 independent ones
1200 K: E +96.9, F +90.6, S 0.062, C 0.032, lowest 67%, α -0.82 1.00 0.99 0.01 -0.05 0.86; 22% has left the framework; 72% rests on samples worth 1 independent ones
1500 K: E +97.9, F +88.9, S 0.070, C 0.040, lowest 58%, α -0.76 0.99 0.98 -0.05 -0.05 0.79; 27% has left the framework; 65% rests on samples worth 1 independent ones
1800 K: E +99.0, F +87.0, S 0.078, C 0.048, lowest 50%, α -0.71 0.98 0.96 -0.10 -0.06 0.73; 31% has left the framework; 59% rests on samples worth 1 independent ones

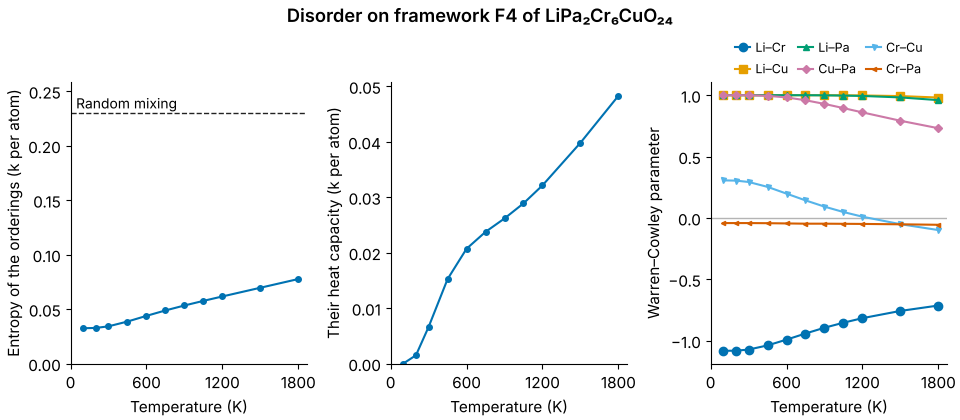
The orderings of framework F4 in equilibrium, without vibrations. Their entropy is 0.034 k per atom at 300 K and 0.053 at 900 K, against 0.230 for random mixing. A negative Warren–Cowley parameter means that unlike neighbours are commoner than by chance; up to 31% of the weight is on orderings that left the framework.

The lowest ordering of F4:
P1; a 6.742, b 8.412, c 10.359, α 111.5, β 94.4, γ 100.2
Li 0.345 0.423 0.972
Pa 0.724 0.832 0.585
Pa 0.178 0.628 0.719
Cr 0.620 0.549 0.790
Cr 0.094 0.026 0.876
Cr 0.309 0.668 0.272
Cr 0.957 0.172 0.424
Cr 0.812 0.292 0.945
Cr 0.118 0.925 0.111
Cu 0.811 0.433 0.286
O 0.206 0.861 0.924
O 0.524 0.318 0.592
O 0.118 0.358 0.532
O 0.732 0.765 0.957
O 0.337 0.523 0.831
O 0.288 0.798 0.185
O 0.777 0.228 0.346
O 0.893 0.545 0.740
O 0.863 0.755 0.056
O 0.443 0.170 0.585
O 0.645 0.375 0.876
O 0.086 0.057 0.308
O 0.855 0.046 0.510
O 0.428 0.522 0.183
O 0.031 0.421 0.980
O 0.448 0.788 0.439
O 0.028 0.846 0.691
O 0.737 0.291 0.092
O 0.835 0.083 0.820
O 0.085 0.573 0.290
O 0.280 0.167 0.868
O 0.521 0.698 0.691
O 0.038 0.095 0.049
O 0.773 0.615 0.448
Li has 4 O at 1.93–2.12 Å; Pa has 6 O at 1.96–2.52 Å; Cr has 4 to 6 O at 1.60–2.20 Å, not counting any longer bonds; Cu has 4 O at 1.88–2.02 Å; O–O contacts of 1.24–1.34 Å.
Volume 15.63 Å³/atom. Energy +95.2 meV/atom.

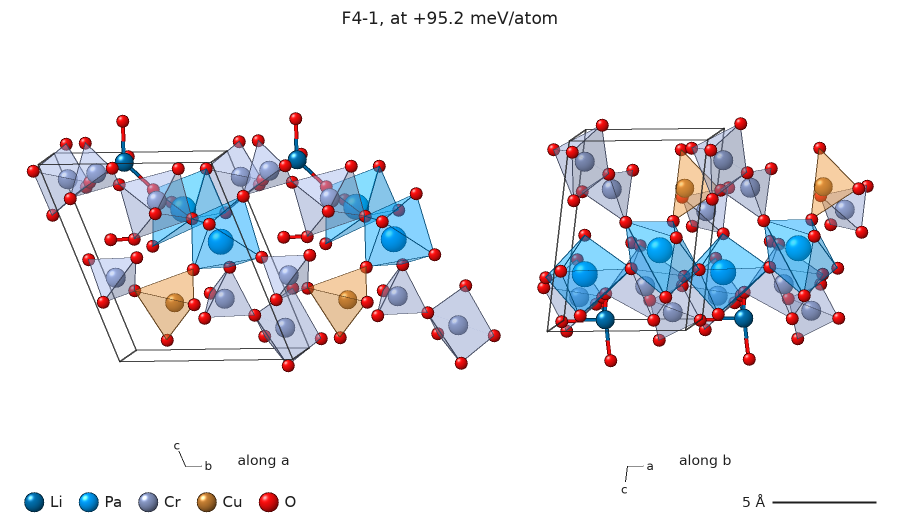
F4-1, at +95.2 meV/atom, seen along a (left) and along b (right), with its conventional cell outlined. Polyhedra are drawn round Pa, Cr and Cu.

The special quasirandom structure of F4, relaxed:
P1; a 7.190, b 7.527, c 10.430, α 71.5, β 83.0, γ 81.6
Li 0.965 0.337 0.562
Pa 0.282 0.543 0.722
Pa 0.841 0.555 0.046
Cr 0.608 0.212 0.212
Cr 0.664 0.755 0.462
Cr 0.096 0.871 0.126
Cr 0.104 0.147 0.279
Cr 0.841 0.902 0.699
Cr 0.107 0.209 0.904
Cu 0.346 0.468 0.029
O 0.149 0.110 0.089
O 0.548 0.310 0.409
O 0.087 0.177 0.428
O 0.717 0.153 0.050
O 0.325 0.261 0.206
O 0.347 0.249 0.848
O 0.815 0.127 0.670
O 0.874 0.290 0.220
O 0.818 0.291 0.960
O 0.436 0.259 0.509
O 0.571 0.481 0.106
O 0.070 0.395 0.708
O 0.829 0.587 0.456
O 0.428 0.614 0.845
O 0.107 0.478 0.945
O 0.458 0.652 0.531
O 0.063 0.912 0.302
O 0.765 0.793 0.858
O 0.898 0.729 0.149
O 0.064 0.823 0.671
O 0.281 0.725 0.133
O 0.621 0.949 0.328
O 0.064 0.972 0.934
O 0.705 0.849 0.596
Li has 4 O at 1.96–2.16 Å; Pa has 6 O at 1.98–2.46 Å; Cr has 4 or 5 O at 1.59–2.14 Å (uncounted ones from 2.07); Cu has 4 O at 1.91–2.01 Å; O–O contacts of 1.24–1.39 Å.
Volume 15.53 Å³/atom. Energy +184.4 meV/atom.

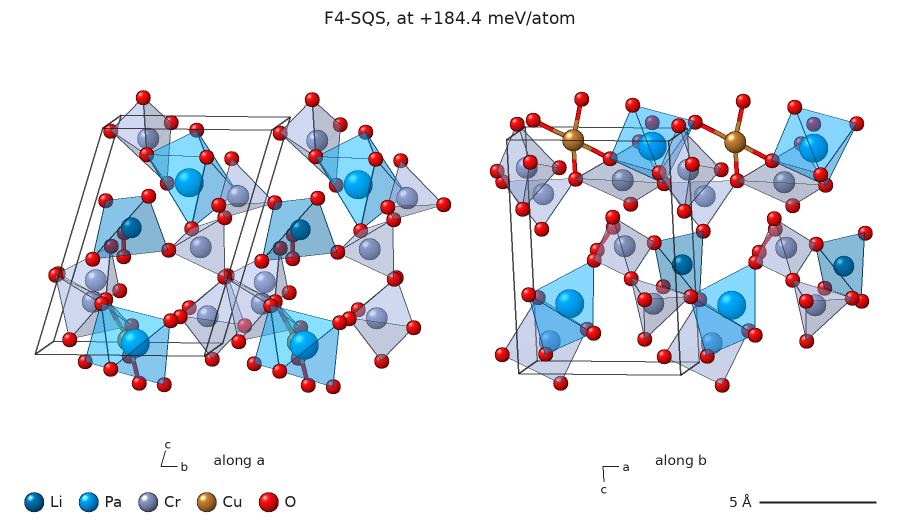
F4-SQS, at +184.4 meV/atom, seen along a (left) and along b (right), with its conventional cell outlined. Polyhedra are drawn round Li, Pa and Cr.

## Competing phases

264 phases of these elements were relaxed in the same potential. They are known or predicted structures, some with an element swapped. The lowest mixture of them with the composition LiPa2Cr6CuO24, by shares of the atoms, with formation energies in eV per atom:
0.2574 of Cr2O3 (R-3c), -1.9221
0.1029 of Li2CrO4 (R-3), -1.7128
0.3529 of PaCrO4 (Pbcn), -2.9166
0.0686 of Cu3O4 (P21/c), -0.5295
0.2181 of O2 (P-1), -0.0014
The mixture's formation energy is -1.7370 and that of the lowest state of LiPa2Cr6CuO24 is -1.6620 eV per atom, so the crystal lies 75.0 meV/atom above the mixture at 0 K, without zero-point energy. At 0 K in this potential, LiPa2Cr6CuO24 is unstable against decomposition into Cr2O3, Li2CrO4, PaCrO4, Cu3O4 and O2. A competing phase that the list lacks would raise that height.

Other phases, with the space group that each started in, its formation energy in eV per atom and its height in meV per atom above that mixture's plane:
LiPa3O8 (Pm-3m) -3.464, +9
Li2CrO4 (Pmn21) -1.698, +14
Li2CrO4 (P-1) -1.695, +18
O2 (C2/m) 0.017, +19
O2 (P41212) 0.018, +19
LiCr2O4 (Pmna) -1.867, +19
Cr3O5 (C2/c) -1.783, +19
LiCr2O4 (P4322) -1.866, +20
LiCr2O4 (Fd-3m) -1.866, +20
Cr2CuO4 (I41/amd) -1.527, +22
LiPa3O8 (Amm2) -3.451, +22
Cr2CuO4 (Fd-3m) -1.527, +23
Pa2O5 (R-3m) -3.603, +24
CuO (P42/mmc) -0.592, +25
CuO (Cccm) -0.592, +25
CuO (C2/c) -0.592, +25
CrO2 (P42/mnm) -1.574, +28
CrO2 (Pnnm) -1.574, +28
CrO2 (P-421m) -1.574, +28
Cr4O7 (P-1) -1.720, +28
Cr2O3 (Ia-3) -1.894, +29
Cr5O9 (P-1) -1.685, +32
Cr7O13 (P-1) -1.650, +32
Cr6O11 (P-1) -1.663, +33
LiCr3O6 (Cm) -1.767, +34
Pa2O5 (C2/c) -3.593, +34
LiCrO3 (P1) -1.645, +35
PaCr2O6 (P-31m) -2.442, +36
Cr3Cu3O8 (R-3m) -1.257, +38
Cr2O3 (Pbcn) -1.879, +43
LiCr3O8 (Pnnm) -1.456, +45
LiCrO2 (R-3m) -2.051, +48
LiCrO2 (Fd-3m) -2.050, +49
LiCr3O8 (C2/m) -1.452, +49
LiCr3O8 (P-3m1) -1.452, +49
Cr6O11 (P63/mmc) -1.646, +50
LiCr6O11 (P63mc) -1.749, +52
Li2Cr2O7 (C2/c) -1.472, +55
Li4Cr5O10 (P-1) -1.965, +56
Li2Cr2O7 (P-1) -1.471, +56
LiCu6O8 (Fm-3m) -0.678, +56
Pa2O5 (Cmmm) -3.570, +57
Li3Cr4O8 (R-3m) -1.942, +58
Pa2O5 (Cmmm) -3.569, +58
Cr2O3 (R-3) -1.864, +58
LiCr2O4 (Pnma) -1.824, +62
Cr5O12 (Pbcn) -1.348, +66
Li2Cr2O7 (P21/c) -1.459, +68
LiPaO3 (R-3c) -3.189, +68
Li3Cr5O10 (P-1) -1.860, +73
Li7Cr5O12 (P-1) -1.975, +74
Li7Cr5O12 (C2/m) -1.975, +74
LiCu2O3 (Pmmn) -0.936, +74
Cr4Cu3O12 (Im-3) -1.132, +75
LiCuO2 (P21/c) -1.130, +77
Cu2O3 (Ia-3) -0.415, +79
Li2Cr3O7 (P-1) -1.720, +80
LiCr4O8 (I4/m) -1.673, +82
CrCuO4 (Cmcm) -0.925, +82
Li2Cr3O6 (Cmce) -1.880, +84
Li3Cr2O5 (P-1) -1.954, +84
CrCuO2 (C2/m) -1.424, +86
CrCuO2 (R-3m) -1.424, +86
Pa3O8 (Cmmm) -3.376, +86
CrCuO2 (P63/mmc) -1.424, +86
Cu3O4 (Ibam) -0.443, +86
Pa3O8 (P-62m) -3.375, +87
Pa3O8 (Amm2) -3.375, +88
Cu2O3 (Fdd2) -0.405, +89
LiCuO2 (C2/m) -1.117, +90
CrCuO3 (R-3) -1.116, +92
Li2CrO3 (C2/c) -1.906, +92
CrCuO4 (P21/c) -0.913, +94
Li3CrO4 (Pmn21) -1.853, +95
Cr3CuO8 (C2/m) -1.209, +96
CrO2 (Pnma) -1.504, +98
Li2Cr3O6 (Fddd) -1.864, +100
Li2CrO3 (C2/m) -1.898, +100
Li2CrO3 (C2/c) -1.897, +101
CrCuO4 (Cmcm) -0.903, +104
LiCu3O4 (C2/c) -0.807, +105
Li7Cr5O12 (C2) -1.943, +106
Li3CrO4 (I-42m) -1.840, +107
Cr2CuO7 (C2/c) -0.974, +111
Li4Cr3O8 (R-3m) -1.807, +112
Li2Cr4O13 (P21/c) -1.276, +114
LiCuO2 (Pnnm) -1.092, +115
Li5Cr2O8 (P1) -1.721, +117
LiO8 (Cm) -0.281, +119
LiPa4O10 (I4/m) -3.505, +120
Li2Cr4O13 (C2/c) -1.268, +122
Cr2Cu5O10 (P-1) -0.805, +124
Li2Cr4O13 (C2221) -1.265, +125
Cr2Cu3O8 (P21/c) -0.899, +126
LiCr3O6 (C2/m) -1.674, +127
Cr8O21 (P-1) -1.198, +128
Cr2Cu2O7 (C2/c) -0.969, +130
Cr2Cu3O8 (P-1) -0.894, +131
Li2Cr3O10 (P21/c) -1.309, +131
Li7Cu6O12 (P-1) -1.169, +133
Cr2Cu2O7 (P-1) -0.963, +135
Cr2Cu2O7 (Fdd2) -0.962, +137
Cr3O8 (Pnnm) -1.170, +141
Cr2CuO6 (P-1) -1.064, +141
Cu8O7 (Cm) -0.507, +151
Li3Cu5O8 (R-3m) -0.907, +152
Li4Cu3O6 (Cm) -1.235, +155
Cr3O8 (C2/m) -1.152, +159
Li3CrO4 (P2/c) -1.785, +163
Cu8O7 (C2) -0.495, +163
Li3CrO4 (Pc) -1.784, +164
Li4Cu3O6 (C2/m) -1.225, +165
LiCuO2 (R-3m) -1.038, +169
Li4Cu3O6 (C2/m) -1.213, +177
Cr2O5 (Pmmn) -1.193, +180
Li3Cu2O4 (Cm) -1.290, +181
Li3Cu2O4 (C2/m) -1.290, +181
Cr4CuO12 (C2) -1.022, +182
Li4CrO5 (C2/c) -1.735, +182
Cr2O5 (Cmcm) -1.192, +182
Li6Cr2O7 (P-1) -1.886, +191
CrCu2O4 (Pnma) -0.843, +197
CrO3 (Ama2) -1.002, +200
Li3PaO4 (I4/mmm) -2.733, +200
Cu4O3 (I41/amd) -0.505, +200
CrO3 (P-1) -1.000, +202
CrO3 (C2/c) -0.999, +203
Li3Cu2O4 (C2) -1.265, +207
Li6Cr2O7 (C2/c) -1.869, +208
Li7Cr2O8 (P1) -1.834, +210
Li6Cr2O7 (P21/c) -1.867, +210
Li3CuO3 (P42/mnm) -1.505, +211
Li4CrO5 (P-1) -1.705, +212
Li4CrO5 (P-1) -1.703, +214
LiCu3O3 (P4/nmm) -0.822, +220
LiCu3O3 (I4/mmm) -0.821, +221
Cr2O5 (P-1) -1.152, +221
Li8Cu5O10 (Cm) -1.293, +224
Cr3O8 (C2/m) -1.087, +224
Li5Cu3O6 (P1) -1.317, +230
LiCu3O3 (Pm-3m) -0.802, +240
Li4CrO4 (Cmcm) -1.886, +244
Cr3O4 (I41/amd) -1.810, +249
LiCu2O2 (P42/nmc) -0.962, +250
LiCu2O2 (Pnma) -0.962, +250
Li4CrO4 (P-1) -1.879, +251
LiO3 (Imm2) -0.638, +260
LiO2 (Pnnm) -0.931, +267
Li4PaO5 (I4/m) -2.430, +276
Li5CrO5 (C2) -1.788, +281
Li2CuO2 (Immm) -1.399, +284
LiO2 (Pbca) -0.910, +288
Li5PaO5 (C2/m) -2.495, +291
Li6PaO6 (R-3m) -2.341, +293
Li3Cr5O8 (R-3m) -1.882, +293
LiO2 (Pa-3) -0.905, +293
Li2CuO2 (C2/m) -1.370, +313
Li3CrO3 (P-31c) -1.911, +314
Li7PaO6 (P1) -2.372, +330
Li8CrO6 (P63cm) -1.880, +355
Li5CuO4 (P-1) -1.561, +358
LiO (P63/mmc) -1.437, +359
LiO (Immm) -1.429, +366
Li3Cu4O4 (Imm2) -1.059, +369
LiO (Cmce) -1.423, +373
Li8CrO6 (R-3) -1.857, +378
Li5CrO4 (P2/m) -1.896, +380
LiO (P-62m) -1.413, +382
LiPa9O20 (P-1) -3.542, +386
Pa4CrO10 (I4/m) -3.319, +386
LiCuO (I4/mmm) -1.214, +394
LiCu3O2 (Ibam) -0.820, +396
Cu2O (Pn-3m) -0.401, +422
Li6CuO4 (P42/nmc) -1.599, +472
Li3CuO2 (Ibam) -1.520, +482
Li2O (Fm-3m) -1.862, +532
Li2CrO2 (C2/m) -1.799, +598
Li2CrO2 (Immm) -1.799, +598
PaO2 (Fm-3m) -3.571, +660
Pa13O24 (P1) -3.423, +1037
Pa11O20 (P-1) -3.396, +1108
Pa5O9 (P-1) -3.375, +1158
Pa5O9 (I-4) -3.372, +1161
Cu (Fm-3m) 0.000, +1234
Cu (P63/mmc) 0.004, +1238
Cu (P63/mmc) 0.008, +1241
LiCu19 (P-1) -0.011, +1340
LiCu15 (P4/mmm) -0.015, +1366
LiCu15 (P-6m2) -0.009, +1372
Pa7O12 (R-3) -3.290, +1386
LiCu11 (C2/m) -0.019, +1410
LiCu8 (P-1) -0.026, +1469
LiCu7 (P-1) -0.030, +1498
LiCu6 (R-3) -0.034, +1536
LiCu5 (C2/m) -0.040, +1586
Li3Cu13 (Amm2) -0.036, +1640
LiCu4 (I4/m) -0.043, +1662
Li2Cu7 (R-3m) 0.001, +1758
LiCu3 (I4/mmm) -0.049, +1773
LiCu3 (Pm-3m) -0.045, +1778
LiCu3 (P63/mmc) -0.040, +1783
Li3Cu8 (P-1) -0.052, +1824
Li3Cu7 (C2/m) -0.048, +1893
Li2Cu5 (C2/m) -0.011, +1896
LiCu2 (Fd-3m) -0.072, +1947
Li4Cu7 (P1) -0.054, +2037
Li3Cu5 (Immm) -0.044, +2074
Li2Cu3 (P-1) -0.061, +2115
CrCu4 (I4/m) 0.168, +2115
Li5Cu7 (C2/m) -0.036, +2179
Li3Cu4 (R3) -0.054, +2189
Li6Cu7 (R-3m) -0.076, +2245
Li4Cu5 (I4/mmm) -0.032, +2249
Li5Cu6 (P-1) -0.054, +2251
LiCu (P63/mmc) -0.059, +2353
LiCu (I41/amd) -0.056, +2356
Li5Cu4 (I4/mmm) -0.022, +2521
Li4Cu3 (I4/mmm) -0.015, +2565
Li3Cu2 (Fdd2) -0.017, +2630
Li8Cu5 (I-43m) -0.040, +2644
Li2Cu (Fmmm) -0.050, +2754
PaCu6 (P21/c) -0.050, +2820
PaCu6 (Pnma) -0.050, +2820
Li3Cu (P21/m) -0.016, +2985
PaCu5 (F-43m) -0.058, +3085
Li4Cu (R-3m) -0.027, +3092
PaCu5 (P6/mmm) 0.001, +3144
Li13Cu3 (Amm2) -0.002, +3147
Li5Cu (Fmmm) -0.012, +3186
Li6Cu (P-1) 0.000, +3253
Li13Cu2 (P-1) 0.001, +3277
Li7Cu (C2/m) -0.003, +3293
Li8Cu (I4/mmm) 0.005, +3334
Li15Cu (P-6m2) 0.010, +3453
Li (Fm-3m) 0.000, +3590
Li (P63/mmc) 0.001, +3591
Li (R-3m) 0.001, +3591
Li (Im-3m) 0.001, +3591
Pa3Cu8 (Pnma) -0.042, +4316
Cr (Cmcm) 0.000, +4803
Cr (Im-3m) 0.001, +4804
Cr (Pm-3n) 0.092, +4895
PaCu2 (Imma) -0.062, +4991
PaCu2 (P6/mmm) -0.062, +4991
PaCu2 (Cmcm) 0.029, +5082
PaCu (Cmcm) 0.042, +7004
PaCu (Cm) 0.043, +7005
Pa2Cu (I4/mcm) 0.043, +8914
Pa (Fm-3m) 0.000, +12690
Pa (I4/mmm) 0.014, +12704
Pa (P63/mmc) 0.032, +12723

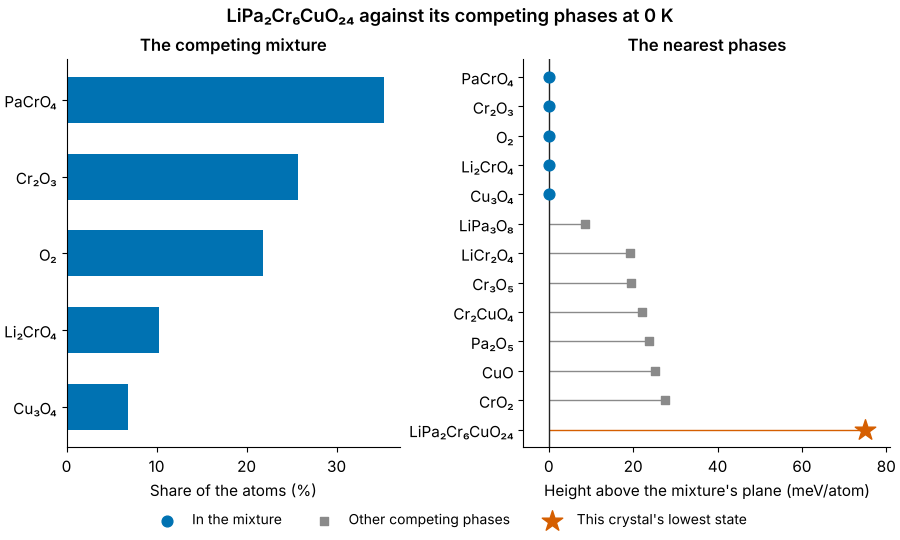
At 0 K the lowest state of LiPa2Cr6CuO24 lies 75.0 meV/atom above the lowest mixture of the competing phases that were tried, which by shares of the atoms is 35% PaCrO4, 26% Cr2O3, 22% O2, 10% Li2CrO4 and 6.9% Cu3O4. On the right, the lowest form of each nearby phase is set against a plane through the mixture's energies.

## The polymorphs against temperature

A polymorph is one ordered structure, or one framework with all its orderings, and states of nearly the same structure count as one. Its free energy is its static energy, with the free energy of its own orderings if it has any, plus harmonic vibrations, which for a framework are interpolated between those of up to three orderings. The symmetry copies of a framework's lowest ordering don't count as entropy in it, though some may remain where its symmetry wasn't found. Polymorphs don't mix: at each temperature the crystal takes the one of lowest free energy. The harmonic estimate flatters floppy frameworks, above all when hot, and knows nothing of melting. Orderings are worked out for only a few frameworks at most, so any other polymorph has no entropy of mixing, and its free energy is an upper bound.

The polymorphs in order of free energy at 300 K, with the space group (at a tolerance of its own, so it can differ from the other tables') and the volume in Å³/atom of the lowest state, and the energy in meV per atom above the products: static, and then the free energy at 100, 300, 600 and 900 K:
F3, P1, 18.32: +75.4; +72.6, +69.9, +69.2, +68.8 (orderings of one framework, which takes in F1)
F2, P1, 19.27: +78.9; +76.5, +74.1, +73.1, +75.5 (orderings of one framework)
S50, P1, 19.31: +81.8; +78.9, +76.4, +77.1, +78.4
S22, P1, 18.41: +80.2; +77.6, +76.8, +80.0, +83.6
S20, P1, 18.40: +80.0; +78.1, +77.2, +80.4, +84.2 (its lowest state is S18)
S115, P1, 19.32: +84.5; +80.9, +77.2, +76.0, +75.2
S38, P1, 18.34: +81.2; +78.5, +77.5, +80.4, +83.7
S43, P1, 20.35: +81.2; +79.3, +78.3, +81.4, +85.1
S52, P1, 18.88: +81.8; +79.9, +78.5, +81.2, +84.4
S35, P1, 18.58: +81.0; +79.3, +78.5, +82.1, +86.2
S30, P1, 19.48: +80.7; +78.8, +78.8, +82.9, +87.4
S41, P1, 18.20: +81.2; +79.0, +78.9, +83.1, +87.8 (its lowest state is S39)
S105, P1, 22.50: +84.4; +81.3, +79.4, +80.8, +82.7
S106, P1, 22.52: +84.4; +81.3, +79.4, +80.8, +82.7
S92, P1, 22.49: +83.6; +81.1, +79.6, +81.6, +84.2 (its lowest state is S84)
S108, P1, 22.44: +84.1; +81.3, +79.8, +81.3, +83.3 (its lowest state is S99)
S101, P1, 19.95: +84.2; +82.0, +82.1, +86.6, +91.6
S134, P1, 16.27: +85.3; +83.5, +83.5, +88.0, +92.9 (vibrations borrowed from the most alike state)

Would LiPa2Cr6CuO24 split into other compounds? At each temperature in K, its lowest polymorph, that polymorph's free energy in meV per atom above the products', so that it splits where this is positive, and the reaction:
0 (static): S1, +75.0; 12 LiPa2Cr6CuO24 → 21 Cr2O3 + 6 Li2CrO4 + 24 PaCrO4 + 4 Cu3O4 + 89 O (as solid O2)
100: F3, +72.6; 12 LiPa2Cr6CuO24 → 24 PaCrO4 + 21 Cr2O3 + 6 Li2CrO4 + 4 Cu3O4 + 89 O (as solid O2)
200: F3, +71.4; 12 LiPa2Cr6CuO24 → 24 PaCrO4 + 21 Cr2O3 + 6 Li2CrO4 + 4 Cu3O4 + 89 O (as solid O2)
300: F3, +69.9; 12 LiPa2Cr6CuO24 → 24 PaCrO4 + 21 Cr2O3 + 6 Li2CrO4 + 4 Cu3O4 + 89 O (as solid O2)
450: F3, +69.5; 12 LiPa2Cr6CuO24 → 35 Cr2O3 + 2 Li2CrO4 + 8 LiPa3O8 + 12 CuO + 99 O (as solid O2)
600: F3, +69.2; 12 LiPa2Cr6CuO24 → 35 Cr2O3 + 2 Li2CrO4 + 8 LiPa3O8 + 12 CuO + 99 O (as solid O2)
750: F3, +69.0; 12 LiPa2Cr6CuO24 → 35 Cr2O3 + 2 Li2CrO4 + 8 LiPa3O8 + 12 CuO + 99 O (as solid O2)
900: F3, +68.8; 12 LiPa2Cr6CuO24 → 35 Cr2O3 + 2 Li2CrO4 + 8 LiPa3O8 + 12 CuO + 99 O (as solid O2)

In this potential, at 100, 200 and 300 K LiPa2Cr6CuO24 is unstable, and would split into Cr2O3, Cu3O4, Li2CrO4, O2 and PaCrO4; at 450, 600, 750 and 900 K it is unstable, and would split into Cr2O3, CuO, Li2CrO4, LiPa3O8 and O2. The products are the lowest mixture of the competing phases at each temperature, as ordered harmonic solids or ideal gases at 1 bar. There are no liquids, so a temperature at which a gas appears is rough. They form no solid solutions, which flatters a hot crystal. Nothing here says how fast it would split. Among the products at 0 K, PaCrO4 and Cu3O4 came from a known structure with an element swapped. At 300 K, the forms of Li2CrO4 and O2 that are used had over 1% of imaginary modes in a small supercell, so the products' free energy is rough.

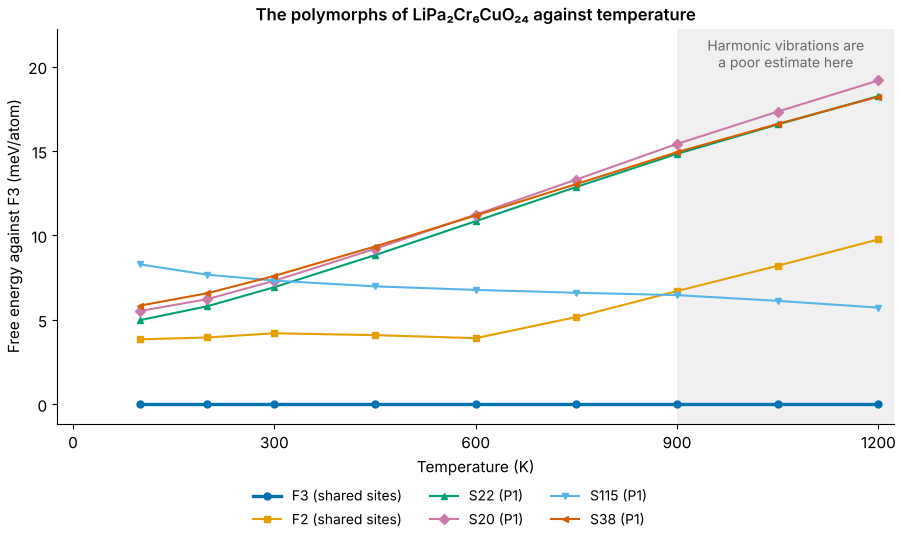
The free energies of the 6 polymorphs that come nearest to the lowest at some temperature up to 900 K, each with harmonic vibrations and any orderings of its own. The lowest is F3 from 100 to 900 K. The next is F2 at 300 K, 4.2 meV/atom higher, and S115 at 900 K, 6.5 meV/atom higher.

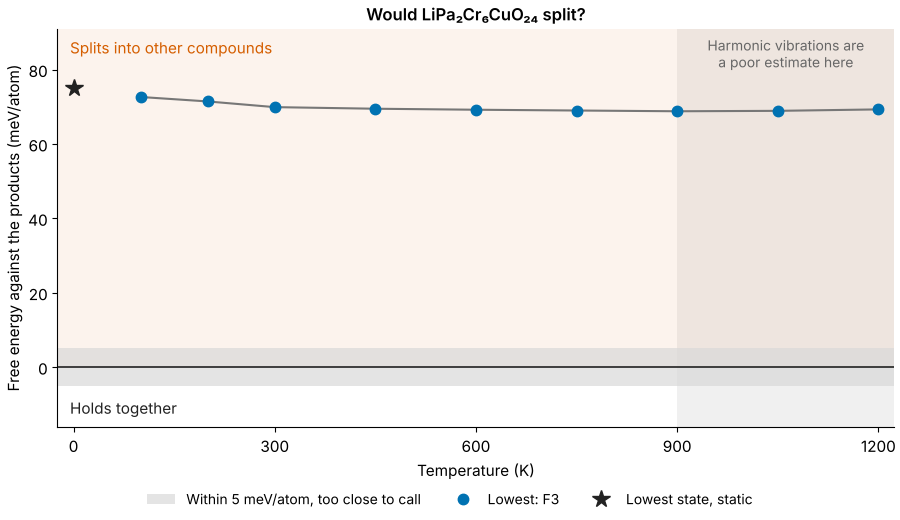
The free energy of the lowest polymorph against the lowest products at each temperature, in the learned potential with harmonic vibrations on both sides. It lies at +69.9 meV/atom at 300 K and +68.8 at 900 K. The products are Cr2O3, Cu3O4, Li2CrO4, O2 and PaCrO4 at 300 K, and Cr2O3, CuO, Li2CrO4, LiPa3O8 and O2 at 900 K. By 1200 K they are Cr2O3, CuO, LiCrO2, LiPa3O8 and O2. They form no solid solutions, and nothing is allowed to melt.
